# Polymorphs under pressure: Cs8Na8LiGaCuAgCl20, polymorph F2

DFT here is VASP in r²SCAN+rVV10.

The nominal charges in Cs8Na8LiGaCuAgCl20 are Cs +1, Na +1, Li +1, Ga +1, Cu +1, Ag +1 and Cl -1.

## The polymorphs of Cs8Na8LiGaCuAgCl20 under pressure

Pressure favours the denser polymorph, since its free energy rises at a rate equal to its volume. All are counted from F2, which has the lowest free energy at 300 K among those calculated in DFT, though it need not have the lowest static energy. To first order, one that lies ΔF above it and differs in volume by ΔV overtakes it at P = −ΔF/ΔV, where one GPa times one Å³ is 6.2415 meV. The static energy ΔE gives a second estimate, without vibrations or the orderings' entropy.

No new runs are needed for this. A static energy is that of the polymorph's lowest state, as it was relaxed for the ranking in r²SCAN+rVV10, with no spin–orbit coupling, and a volume is the mean over its states by their shares at 300 K. The free energies are those of the polymorphs' ranking, which adds the learned potential's harmonic vibrations and the orderings' entropy to DFT's energies. A relaxation settles a volume only roughly, so a ΔV within a chosen 0.5%, here 0.145 Å³/atom, is taken to leave the crossing unresolved.

| polymorph | volume (Å³/atom) | ΔV (Å³/atom) | ΔF at 300 K (meV/atom) | static ΔE (meV/atom) | crossing at 300 K (GPa) | static crossing (GPa) |
| --- | --- | --- | --- | --- | --- | --- |
| F2 | 28.991 | 0.000 | 0.00 | 0.00 | — | — |
| F3 | 28.777 | -0.214 | +6.38 | +10.08 | above 3.6 | above 3.6 |
| S353 | 29.822 | +0.831 | +8.08 | +9.66 | none | none |
| S227 | 27.772 | -1.219 | +9.13 | +8.19 | 1.20 | 1.08 |
| S250 | 29.531 | +0.540 | +9.61 | +10.93 | none | none |
| S423 | 29.011 | +0.020 | +10.05 | +11.34 | unresolved | unresolved |
| S383 | 29.405 | +0.414 | +11.26 | +12.30 | none | none |
| S412 | 27.741 | -1.250 | +11.96 | +11.18 | 1.53 | 1.43 |
| S839 | 29.760 | +0.769 | +19.31 | +19.43 | none | none |
| S2202 | 29.699 | +0.708 | +38.04 | +39.59 | none | none |

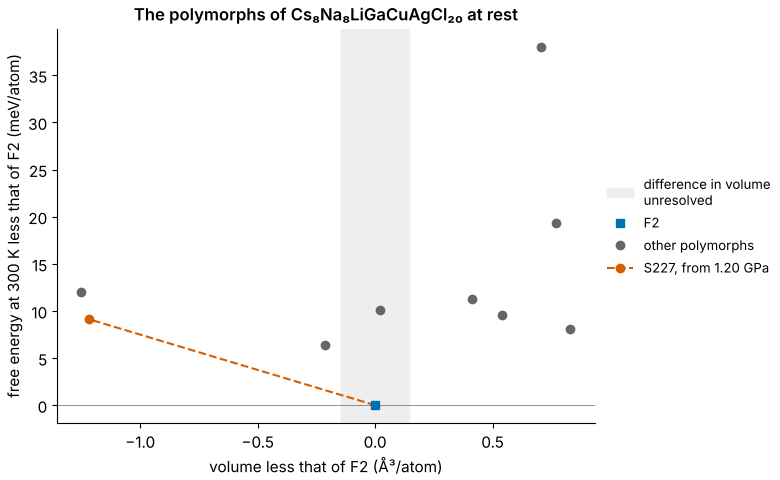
Each polymorph's free energy at 300 K against its static volume, both counted from those of F2. Pressure favours the points to the left. A dashed line leads to each polymorph that takes over, and its steepness is proportional to the pressure at which it does.

First order neglects that two polymorphs may compress differently, so it holds only at a pressure that is small beside the bulk modulus. That of F2 is 18.2 GPa, and the order is followed to a fifth of it, 3.6 GPa. At 300 K, S227 takes over from F2 at 9.13/(1.219 × 6.2415) = 1.20 GPa. Moving their difference in volume by 0.145 either way makes that 1.07 to 1.36 GPa, and each meV per atom of error in their free energies moves it by 0.13 GPa. Allowing for a volume that is up to 0.145 Å³/atom smaller than calculated, S412 might overtake S227 below 3.6 GPa.

### How far to trust it

The thermal terms are the learned potential's and harmonic, which is poor for a polymorph with soft modes, and nothing here measures their error. The volumes are static ones at rest, so thermal expansion is left out. Only polymorphs that were calculated in DFT are compared, so a denser one that is high at rest would be missed, and so would decomposition into other compounds.
